# The statistical mechanics of K4TaNbVSbO12

The nominal charges in K4TaNbVSbO12 are K +1, Ta +5, Nb +5, V +5, Sb +5 and O -2. This works out the orderings within each of its polymorphs, which polymorph is lowest at each temperature, and whether it would split into other compounds. These energies come from a learned interatomic potential, not from DFT, and are for static structures at zero pressure. Heights are in meV per atom above the lowest state that the search found. A structure is given by its space group, its conventional cell in Å and degrees, and one atom of each site, with its Wyckoff position and fractional coordinates. Wave vectors and meshes refer to the primitive cell that was calculated, which isn't always the one printed. An atom's neighbours are those within 1.2 times the distance of its nearest, with each distance scaled by the two atoms' covalent radii, and any within the sum of those radii.

## Exchanges

The energy in eV to exchange two atoms and relax, from the cheapest to the dearest exchange tried:
In S1, in a cell of 40 atoms: K with V, 2.89 to 5.23; K with Nb, 3.87 to 9.32; K with Sb, 3.73 to 5.18; K with Ta, 4.23 to 6.90; V with Nb, 0.48; V with Sb, 1.18 to 1.69; V with Ta, 1.51 to 1.86; Nb with Sb, 0.06 to 0.13; Nb with Ta, 0.06 to 0.07; Sb with Ta, 0.10 to 0.35.
In S747, in a cell of 40 atoms: K with V, 0.48 to 6.85; K with Nb, 2.05 to 8.64; K with Sb, 4.22 to 8.16; K with Ta, 3.97 to 9.70; V with Nb, 1.09 to 1.68; V with Sb, 1.66 to 2.23; V with Ta, 2.04 to 3.05; Nb with Sb, 0.02 to 0.13; Nb with Ta, -0.01 to 0.11; Sb with Ta, 0.15 to 0.35.
In S785, in a cell of 40 atoms: K with V, 0.32 to 6.99; K with Nb, 2.67 to 8.29; K with Sb, 2.69 to 7.18; K with Ta, 4.46 to 9.99; V with Nb, 1.07 to 1.82; V with Sb, 1.38 to 2.24; V with Ta, 2.01 to 3.19; Nb with Sb, 0.05 to 0.21; Nb with Ta, -0.04 to 0.12; Sb with Ta, 0.03 to 0.43.
In S1055, in a cell of 40 atoms: K with V, 3.63 to 6.91; K with Nb, 2.65 to 8.74; K with Sb, 2.52 to 6.90; K with Ta, 2.04 to 9.12; V with Nb, 1.04 to 2.70; V with Sb, 1.23 to 2.08; V with Ta, 1.35 to 2.76; Nb with Sb, -0.02 to 0.29; Nb with Ta, -0.12 to -0.04; Sb with Ta, 0.07 to 0.10.
In S1063, in a cell of 40 atoms: K with V, 3.19 to 6.87; K with Nb, 2.83 to 9.10; K with Sb, 3.46 to 6.91; K with Ta, 2.08 to 9.80; V with Nb, 1.56 to 2.65; V with Sb, 1.69 to 2.27; V with Ta, 1.25 to 2.63; Nb with Sb, 0.01 to 0.28; Nb with Ta, -0.09 to -0.01; Sb with Ta, -0.02 to 0.41.
In S1241, in a cell of 60 atoms: K with V, 3.55 to 8.60; K with Nb, 2.86 to 9.51; K with Sb, 4.65 to 8.02; K with Ta, 3.43 to 9.66; V with Nb, 0.92 to 1.67; V with Sb, 1.24 to 2.63; V with Ta, 1.55 to 2.39; Nb with Sb, -0.05 to 0.66; Nb with Ta, -0.05 to 0.18; Sb with Ta, 0.13 to 0.35.

## Framework F1

Framework F1 was taken from state S1. In its cell of 40 atoms, V, Nb, Sb and Ta share sites, which gives 2520 arrangements. With the shared sites taken as alike it has space group Pm-3m, and 128 symmetry operations map the cell on itself. Symmetry leaves 102 distinct ones, and all were relaxed.

At 300 K, kT = 0.02585 eV. For F1, the 10 largest terms g exp(−ΔE/kT), with ΔE in eV for the cell of 40 atoms above its lowest ordering, and g the number of arrangements that an ordering stands for:
4 × exp(−0.0000/0.02585) = 4
16 × exp(−0.0374/0.02585) = 3.771
32 × exp(−0.0776/0.02585) = 1.588
16 × exp(−0.0882/0.02585) = 0.5269
32 × exp(−0.1174/0.02585) = 0.3411
16 × exp(−0.1774/0.02585) = 0.01677
16 × exp(−0.1780/0.02585) = 0.01639
4 × exp(−0.1461/0.02585) = 0.01404
16 × exp(−0.2045/0.02585) = 0.005866
32 × exp(−0.2696/0.02585) = 0.0009449
The other 92 orderings add 0.002696.
Z = 10.28, so F = −kT ln Z = -0.0603 eV for the cell, or -1.51 meV/atom. The mean ΔE is 0.0351 eV, so S = ln Z + ⟨ΔE⟩/kT = 2.331 + 1.357 = 3.688 k for the cell, against ln 2520 = 7.832 k for a random arrangement.

At 900 K, kT = 0.07756 eV. For F1, the 10 largest terms g exp(−ΔE/kT), with ΔE in eV for the cell of 40 atoms above its lowest ordering, and g the number of arrangements that an ordering stands for:
32 × exp(−0.0776/0.07756) = 11.76
16 × exp(−0.0374/0.07756) = 9.884
32 × exp(−0.1174/0.07756) = 7.043
16 × exp(−0.0882/0.07756) = 5.129
4 × exp(−0.0000/0.07756) = 4
16 × exp(−0.1774/0.07756) = 1.625
16 × exp(−0.1780/0.07756) = 1.613
16 × exp(−0.2045/0.07756) = 1.145
32 × exp(−0.2696/0.07756) = 0.9891
32 × exp(−0.2737/0.07756) = 0.9389
The other 92 orderings add 5.23.
Z = 49.36, so F = −kT ln Z = -0.3024 eV for the cell, or -7.56 meV/atom. The mean ΔE is 0.1134 eV, so S = ln Z + ⟨ΔE⟩/kT = 3.899 + 1.462 = 5.361 k for the cell, against ln 2520 = 7.832 k for a random arrangement.

For F1 against temperature: the mean energy and the free energy of the arrangements (meV/atom above the lowest state, without vibrations), their entropy and heat capacity (k per atom), the lowest ordering's share, and the Warren–Cowley parameters of nearest shared sites (V-Nb, V-Sb, V-Ta, Nb-Sb, Nb-Ta, Sb-Ta), which are negative where unlike neighbours are commoner than by chance. Where the atoms' sizes differ much, that shell can miss the longer bonds, and since the parameters are normalised by the overall composition they can then pass their usual bounds. An ordering's symmetry copies count as arrangements here. A random arrangement's entropy is 0.196 k per atom.
100 K: E +6.9, F +6.5, S 0.042, C 0.024, lowest 95%, α -1.60 0.97 -0.30 -0.30 0.97 -1.67
200 K: E +7.2, F +6.0, S 0.071, C 0.055, lowest 63%, α -1.17 0.77 -0.13 -0.15 0.74 -1.61
300 K: E +7.7, F +5.3, S 0.092, C 0.047, lowest 39%, α -0.82 0.63 -0.06 -0.15 0.56 -1.48
450 K: E +8.2, F +4.0, S 0.109, C 0.036, lowest 22%, α -0.57 0.54 -0.06 -0.24 0.43 -1.28
600 K: E +8.7, F +2.5, S 0.119, C 0.035, lowest 15%, α -0.45 0.51 -0.08 -0.31 0.36 -1.13
750 K: E +9.1, F +0.9, S 0.127, C 0.038, lowest 11%, α -0.39 0.49 -0.09 -0.35 0.31 -1.00
900 K: E +9.7, F -0.7, S 0.134, C 0.042, lowest 8.1%, α -0.34 0.47 -0.10 -0.38 0.27 -0.90
1050 K: E +10.2, F -2.5, S 0.141, C 0.044, lowest 6.5%, α -0.30 0.45 -0.10 -0.39 0.23 -0.82
1200 K: E +10.8, F -4.4, S 0.146, C 0.044, lowest 5.3%, α -0.28 0.43 -0.10 -0.40 0.19 -0.74
1500 K: E +11.9, F -8.3, S 0.156, C 0.043, lowest 3.7%, α -0.23 0.39 -0.10 -0.39 0.13 -0.64
1800 K: E +13.0, F -12.4, S 0.164, C 0.039, lowest 2.8%, α -0.21 0.35 -0.09 -0.38 0.09 -0.56

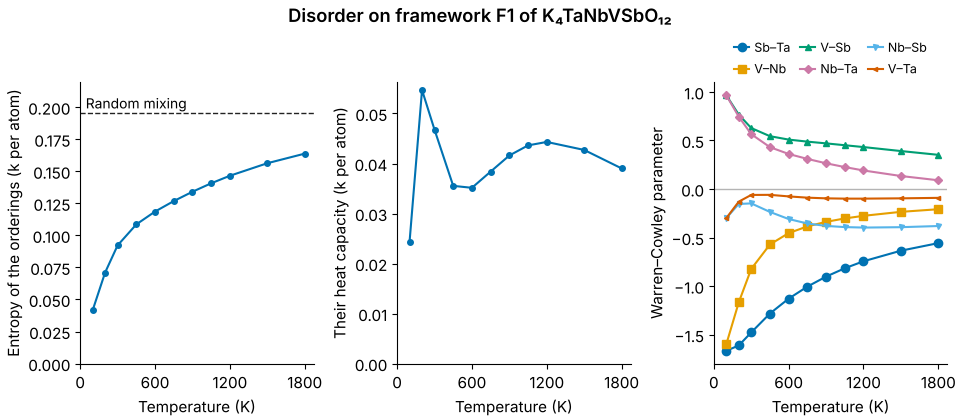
The orderings of framework F1 in equilibrium, without vibrations. Their entropy is 0.092 k per atom at 300 K and 0.134 at 900 K, against 0.196 for random mixing. A negative Warren–Cowley parameter means that unlike neighbours are commoner than by chance.

The lowest ordering of F1:
Cc; a 17.666, b 7.905, c 7.915, α 90.0, β 116.5, γ 90.0
K 4a 0.124 0.499 0.124
K 4a 0.871 0.501 0.872
K 4a 0.123 0.997 0.122
K 4a 0.872 0.002 0.872
Ta 4a 0.989 0.750 0.743
Nb 4a 0.749 0.231 0.484
V 4a 0.239 0.771 0.973
Sb 4a 0.999 0.750 0.254
O 4a 0.750 0.250 0.255
O 4a 0.131 0.749 0.886
O 4a 0.750 0.000 0.007
O 4a 0.001 0.750 0.005
O 4a 0.873 0.751 0.629
O 4a 0.001 0.500 0.755
O 4a 0.749 0.252 0.768
O 4a 0.125 0.754 0.383
O 4a 0.001 0.750 0.506
O 4a 0.875 0.746 0.133
O 4a 0.749 0.486 0.006
O 4a 0.000 0.000 0.754
K has 12 O at 2.73–2.88 Å; Ta has 6 O at 1.83–2.24 Å; Nb has 6 O at 1.82–2.25 Å; V has 6 O at 1.71–2.17 Å; Sb has 6 O at 1.97–1.98 Å.
Volume 12.36 Å³/atom. Energy +6.8 meV/atom.

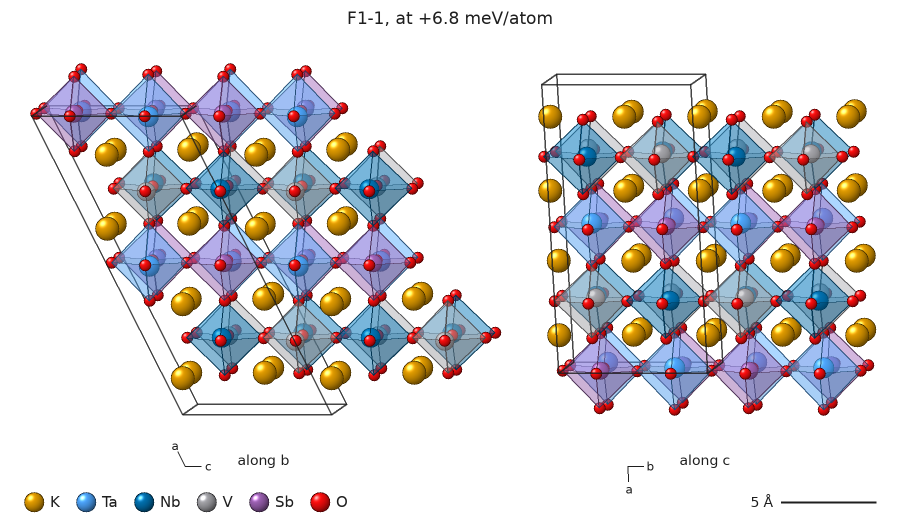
F1-1, at +6.8 meV/atom, seen along b (left) and along c (right), with its conventional cell outlined. Polyhedra are drawn round Ta, Nb, V and Sb, and the bonds of K are left out.

The special quasirandom structure of F1, relaxed:
P1; a 7.855, b 7.875, c 9.715, α 66.2, β 66.2, γ 90.0
K 0.880 0.879 0.750
K 0.122 0.125 0.249
K 0.370 0.877 0.750
K 0.628 0.125 0.248
K 0.881 0.372 0.745
K 0.122 0.627 0.246
K 0.374 0.375 0.745
K 0.632 0.628 0.245
Ta 0.515 0.998 0.001
Ta 0.506 0.507 0.982
Nb 0.251 0.768 0.501
Nb 0.761 0.756 0.482
V 0.027 0.018 0.980
V 0.268 0.280 0.473
Sb 0.752 0.245 0.502
Sb 0.996 0.501 0.002
O 0.746 0.997 0.003
O 0.113 0.113 0.773
O 0.994 0.748 0.003
O 0.003 0.240 0.505
O 0.368 0.367 0.262
O 0.245 0.997 0.504
O 0.232 0.997 0.004
O 0.617 0.121 0.752
O 0.490 0.744 0.006
O 0.485 0.241 0.504
O 0.869 0.367 0.253
O 0.742 0.994 0.505
O 0.743 0.491 0.005
O 0.120 0.615 0.753
O 0.993 0.240 0.005
O 0.996 0.739 0.504
O 0.368 0.869 0.253
O 0.247 0.478 0.501
O 0.244 0.491 0.006
O 0.620 0.620 0.753
O 0.489 0.244 0.007
O 0.493 0.740 0.503
O 0.869 0.871 0.255
O 0.744 0.492 0.503
K has 12 O at 2.70–2.93 Å; Ta has 6 O at 1.83–2.23 Å; Nb has 6 O at 1.81–2.29 Å; V has 5 O at 1.66–2.12 Å (uncounted ones from 2.20); Sb has 6 O at 1.95–2.09 Å.
Volume 12.34 Å³/atom. Energy +25.1 meV/atom.

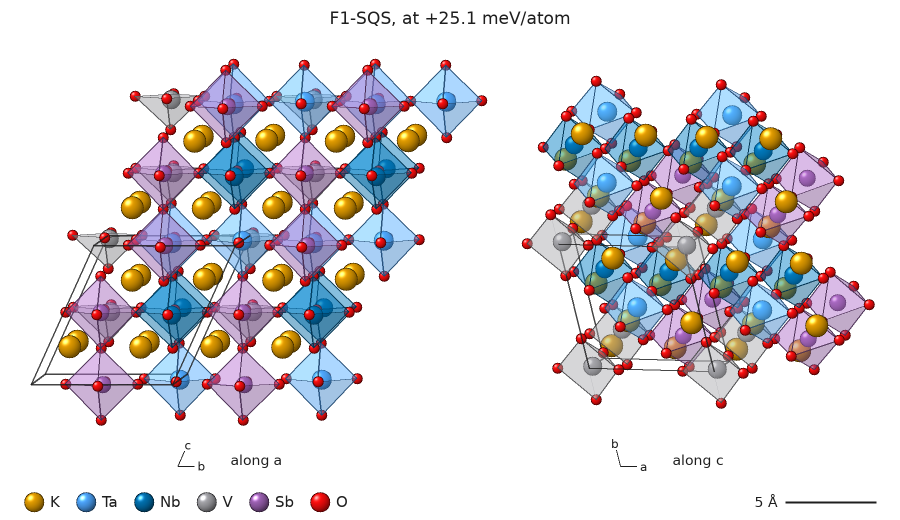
F1-SQS, at +25.1 meV/atom, seen along a (left) and along c (right), with its conventional cell outlined. Polyhedra are drawn round Ta, Nb, V and Sb, and the bonds of K are left out.

## Framework F2

Framework F2 was taken from state S747. In its cell of 40 atoms, V, Nb, Sb and Ta share sites, which gives 2520 arrangements. With the shared sites taken as alike it has space group P1, and 1 symmetry operations map the cell on itself. 501 distinct ones were relaxed. A lattice cluster expansion proposed most of them, by importance sampling, but every energy is the potential's own. In 3 the atoms left the framework as they relaxed.

At 300 K, kT = 0.02585 eV. For F2, the 10 largest terms g exp(−ΔE/kT), with ΔE in eV for the cell of 40 atoms above its lowest ordering, and g the number of arrangements that an ordering stands for:
1 × exp(−0.0000/0.02585) = 1
1 × exp(−0.0110/0.02585) = 0.6545
1 × exp(−0.0168/0.02585) = 0.5221
1 × exp(−0.0234/0.02585) = 0.4045
1 × exp(−0.0272/0.02585) = 0.3492
1 × exp(−0.0345/0.02585) = 0.2635
1 × exp(−0.0370/0.02585) = 0.2394
1 × exp(−0.0528/0.02585) = 0.1299
1 × exp(−0.0530/0.02585) = 0.1285
1 × exp(−0.0608/0.02585) = 0.09534
The other 491 orderings add 0.7478.
Z = 4.535, so F = −kT ln Z = -0.0391 eV for the cell, or -0.98 meV/atom. The mean ΔE is 0.0302 eV, so S = ln Z + ⟨ΔE⟩/kT = 1.512 + 1.170 = 2.682 k for the cell, against ln 2520 = 7.832 k for a random arrangement.

The lowest ordering of F2:
P1; a 5.601, b 5.620, c 16.822, α 89.7, β 87.3, γ 89.8
K 0.022 0.007 0.878
K 0.994 0.006 0.116
K 0.953 0.001 0.356
K 0.410 0.040 0.502
K 0.525 0.507 0.880
K 0.495 0.506 0.116
K 0.473 0.514 0.353
K 0.500 0.580 0.619
Ta 0.529 0.006 0.764
Ta 0.010 0.505 0.995
Nb 0.478 0.019 0.240
Nb 0.982 0.514 0.230
V 0.890 0.177 0.628
V 0.965 0.519 0.465
Sb 0.510 0.005 0.999
Sb 0.039 0.512 0.761
O 0.259 0.256 0.996
O 0.222 0.248 0.232
O 0.090 0.974 0.623
O 0.310 0.271 0.764
O 0.531 0.012 0.880
O 0.493 0.997 0.114
O 0.456 0.006 0.347
O 0.602 0.041 0.646
O 0.260 0.754 0.994
O 0.225 0.740 0.236
O 0.246 0.573 0.487
O 0.286 0.764 0.758
O 0.762 0.755 0.995
O 0.731 0.742 0.237
O 0.790 0.749 0.486
O 0.775 0.741 0.763
O 0.023 0.502 0.877
O 0.995 0.507 0.114
O 0.964 0.476 0.361
O 0.038 0.463 0.647
O 0.761 0.257 0.997
O 0.731 0.249 0.234
O 0.850 0.265 0.523
O 0.820 0.232 0.751
K has 6 to 12 O at 2.57–3.18 Å (uncounted ones from 3.14); Ta has 6 O at 1.93–2.07 Å; Nb has 6 O at 1.81–2.22 Å; V has 4 or 5 O at 1.59–2.12 Å, not counting any longer bonds; Sb has 6 O at 1.93–2.03 Å.
Volume 13.22 Å³/atom. Energy +12.6 meV/atom.

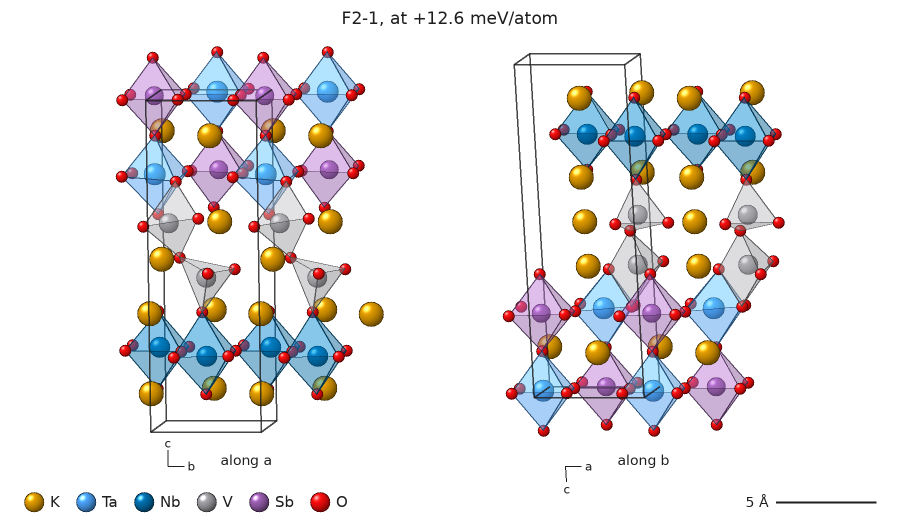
F2-1, at +12.6 meV/atom, seen along a (left) and along b (right), with its conventional cell outlined. Polyhedra are drawn round Ta, Nb, V and Sb, and the bonds of K are left out.

The special quasirandom structure of F2, relaxed:
P1; a 5.643, b 5.684, c 16.850, α 90.3, β 93.0, γ 90.6
K 0.983 0.969 0.882
K 0.013 0.993 0.112
K 0.054 0.002 0.341
K 0.567 0.990 0.493
K 0.476 0.489 0.882
K 0.512 0.491 0.112
K 0.538 0.503 0.339
K 0.530 0.429 0.623
Ta 0.028 0.503 0.220
Ta 0.029 0.477 0.464
Nb 0.094 0.822 0.638
Nb 0.495 0.956 0.000
V 0.954 0.449 0.771
V 0.995 0.450 0.991
Sb 0.532 0.002 0.232
Sb 0.489 0.967 0.769
O 0.739 0.753 0.996
O 0.782 0.750 0.224
O 0.854 0.004 0.622
O 0.711 0.727 0.771
O 0.471 0.017 0.881
O 0.513 0.013 0.113
O 0.552 0.000 0.343
O 0.384 0.017 0.659
O 0.759 0.263 0.995
O 0.784 0.257 0.227
O 0.717 0.485 0.485
O 0.709 0.249 0.768
O 0.227 0.262 0.995
O 0.276 0.256 0.227
O 0.139 0.189 0.486
O 0.182 0.270 0.776
O 0.976 0.504 0.885
O 0.011 0.502 0.107
O 0.050 0.519 0.353
O 0.963 0.516 0.666
O 0.246 0.750 0.997
O 0.278 0.751 0.225
O 0.195 0.697 0.537
O 0.199 0.767 0.760
K has 6 to 12 O at 2.53–3.04 Å (uncounted ones from 3.14); Ta has 4 or 6 O at 1.79–2.25 Å, not counting any longer bonds; Nb has 5 O at 1.73–2.28 Å (uncounted ones from 2.32); V has 4 or 5 O at 1.65–2.10 Å (uncounted ones from 2.20); Sb has 5 or 6 O at 1.86–2.05 Å.
Volume 13.49 Å³/atom. Energy +105.1 meV/atom.

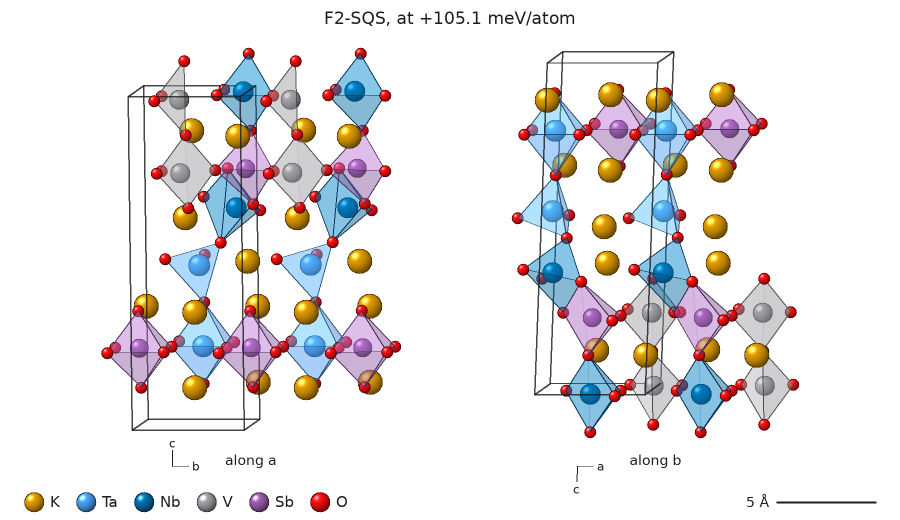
F2-SQS, at +105.1 meV/atom, seen along a (left) and along b (right), with its conventional cell outlined. Polyhedra are drawn round Ta, Nb, V and Sb, and the bonds of K are left out.

## Framework F3

Framework F3 was taken from state S1241. In its cell of 60 atoms, V, Nb, Sb and Ta share sites, which gives 369600 arrangements. With the shared sites taken as alike it has space group P1, and 1 symmetry operations map the cell on itself. 1020 distinct ones were relaxed. A lattice cluster expansion proposed most of them, by importance sampling, but every energy is the potential's own. In 3 the atoms left the framework as they relaxed.

At 300 K, kT = 0.02585 eV. For F3, the 10 largest terms g exp(−ΔE/kT), with ΔE in eV for the cell of 60 atoms above its lowest ordering, and g the number of arrangements that an ordering stands for:
1 × exp(−0.0000/0.02585) = 1
1 × exp(−0.0169/0.02585) = 0.5209
1 × exp(−0.0197/0.02585) = 0.4671
1 × exp(−0.0224/0.02585) = 0.4198
1 × exp(−0.0434/0.02585) = 0.1867
1 × exp(−0.0446/0.02585) = 0.1783
1 × exp(−0.0455/0.02585) = 0.1718
1 × exp(−0.0618/0.02585) = 0.09158
1 × exp(−0.0634/0.02585) = 0.08622
1 × exp(−0.0646/0.02585) = 0.08212
The other 1010 orderings add 0.493.
Z = 3.697, so F = −kT ln Z = -0.0338 eV for the cell, or -0.56 meV/atom. The mean ΔE is 0.0324 eV, so S = ln Z + ⟨ΔE⟩/kT = 1.308 + 1.252 = 2.559 k for the cell, against ln 369600 = 12.820 k for a random arrangement.

At 900 K, kT = 0.07756 eV. For F3, the 10 largest terms g exp(−ΔE/kT), with ΔE in eV for the cell of 60 atoms above its lowest ordering, and g the number of arrangements that an ordering stands for:
1 × exp(−0.0000/0.07756) = 1
1 × exp(−0.0169/0.07756) = 0.8046
1 × exp(−0.0197/0.07756) = 0.7759
1 × exp(−0.0224/0.07756) = 0.7488
1 × exp(−0.0434/0.07756) = 0.5716
1 × exp(−0.0446/0.07756) = 0.5628
1 × exp(−0.0455/0.07756) = 0.5559
1 × exp(−0.0618/0.07756) = 0.4507
1 × exp(−0.0634/0.07756) = 0.4418
1 × exp(−0.0646/0.07756) = 0.4347
The other 1010 orderings add 18.77.
Z = 25.12, so F = −kT ln Z = -0.2500 eV for the cell, or -4.17 meV/atom. The mean ΔE is 0.1666 eV, so S = ln Z + ⟨ΔE⟩/kT = 3.224 + 2.148 = 5.371 k for the cell, against ln 369600 = 12.820 k for a random arrangement.

For F3 against temperature: the mean energy and the free energy of the arrangements (meV/atom above the lowest state, without vibrations), their entropy and heat capacity (k per atom), the lowest ordering's share, and the Warren–Cowley parameters of nearest shared sites (V-Nb, V-Sb, V-Ta, Nb-Sb, Nb-Ta, Sb-Ta), which are negative where unlike neighbours are commoner than by chance. Where the atoms' sizes differ much, that shell can miss the longer bonds, and since the parameters are normalised by the overall composition they can then pass their usual bounds. An ordering's symmetry copies count as arrangements here. A random arrangement's entropy is 0.214 k per atom.
100 K: E +17.1, F +16.9, S 0.015, C 0.021, lowest 75%, α -0.62 -1.00 0.62 1.00 1.00 1.00
200 K: E +17.3, F +16.7, S 0.031, C 0.026, lowest 43%, α -0.27 -1.00 0.27 1.00 1.00 1.00
300 K: E +17.5, F +16.4, S 0.043, C 0.033, lowest 27%, α -0.16 -1.00 0.16 1.00 1.00 1.00; 1.9% rests on samples worth 3 independent ones
450 K: E +18.0, F +15.8, S 0.058, C 0.044, lowest 15%, α -0.08 -1.01 0.10 1.00 1.00 1.00; 7.0% rests on samples worth 11 independent ones
600 K: E +18.6, F +14.9, S 0.072, C 0.047, lowest 9.2%, α -0.04 -1.03 0.07 1.00 1.00 1.00; 15% rests on samples worth 26 independent ones
750 K: E +19.2, F +13.9, S 0.082, C 0.044, lowest 5.9%, α -0.02 -1.04 0.06 1.00 1.00 1.00; 22% rests on samples worth 44 independent ones
900 K: E +19.7, F +12.8, S 0.090, C 0.039, lowest 4.0%, α -0.01 -1.05 0.06 1.00 1.00 1.00; 29% rests on samples worth 61 independent ones
1050 K: E +20.2, F +11.6, S 0.095, C 0.034, lowest 2.9%, α 0.00 -1.05 0.05 1.00 1.00 1.00; 35% rests on samples worth 75 independent ones
1200 K: E +20.6, F +10.4, S 0.099, C 0.030, lowest 2.1%, α -0.01 -1.04 0.04 1.00 1.00 1.00; 40% rests on samples worth 88 independent ones
1500 K: E +21.3, F +7.7, S 0.106, C 0.026, lowest 1.4%, α -0.03 -1.01 0.03 1.00 1.00 1.00; 47% rests on samples worth 109 independent ones
1800 K: E +22.0, F +4.9, S 0.110, C 0.027, lowest 0.9%, α -0.07 -0.96 0.01 1.00 1.00 1.00; 52% rests on samples worth 126 independent ones

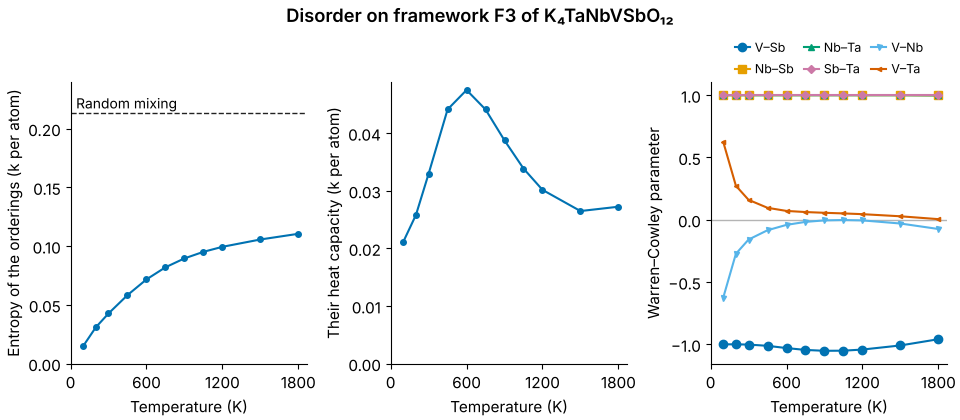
The orderings of framework F3 in equilibrium, without vibrations. Their entropy is 0.043 k per atom at 300 K and 0.090 at 900 K, against 0.214 for random mixing. A negative Warren–Cowley parameter means that unlike neighbours are commoner than by chance.

The lowest ordering of F3:
P1; a 5.605, b 8.854, c 16.823, α 92.2, β 90.5, γ 108.0
K 0.984 0.150 0.010
K 0.314 0.806 0.776
K 0.479 0.075 0.624
K 0.028 0.175 0.506
K 0.002 0.172 0.247
K 0.649 0.481 0.010
K 0.971 0.133 0.772
K 0.724 0.495 0.509
K 0.665 0.499 0.248
K 0.319 0.821 0.011
K 0.618 0.446 0.768
K 0.333 0.838 0.249
Ta 0.825 0.827 0.133
Ta 0.141 0.473 0.895
Ta 0.494 0.163 0.130
Nb 0.503 0.167 0.375
Nb 0.810 0.807 0.898
Nb 0.164 0.502 0.362
V 0.110 0.468 0.665
V 0.839 0.786 0.660
V 0.457 0.745 0.496
Sb 0.476 0.140 0.889
Sb 0.847 0.847 0.366
Sb 0.160 0.496 0.128
O 0.153 0.493 0.009
O 0.815 0.311 0.892
O 0.307 0.310 0.891
O 0.469 0.127 0.777
O 0.857 0.323 0.636
O 0.347 0.418 0.629
O 0.231 0.553 0.482
O 0.169 0.016 0.363
O 0.686 0.020 0.358
O 0.825 0.833 0.247
O 0.154 0.991 0.127
O 0.660 0.992 0.126
O 0.816 0.809 0.009
O 0.475 0.640 0.888
O 0.974 0.640 0.885
O 0.137 0.470 0.769
O 0.556 0.736 0.604
O 0.020 0.654 0.643
O 0.794 0.853 0.480
O 0.852 0.350 0.369
O 0.348 0.355 0.364
O 0.501 0.174 0.241
O 0.830 0.329 0.126
O 0.323 0.329 0.124
O 0.482 0.148 0.006
O 0.135 0.968 0.891
O 0.645 0.969 0.892
O 0.783 0.788 0.759
O 0.998 0.969 0.640
O 0.306 0.870 0.501
O 0.524 0.193 0.480
O 0.496 0.700 0.377
O 0.990 0.674 0.362
O 0.176 0.507 0.246
O 0.492 0.660 0.127
O 0.993 0.660 0.129
K has 5 to 12 O at 2.54–3.23 Å (uncounted ones from 3.12); Ta has 6 O at 1.86–2.12 Å; Nb has 5 or 6 O at 1.77–2.26 Å (uncounted ones from 2.33); V has 4 or 5 O at 1.59–2.05 Å, not counting any longer bonds; Sb has 6 O at 1.89–2.04 Å.
Volume 13.22 Å³/atom. Energy +17.0 meV/atom.

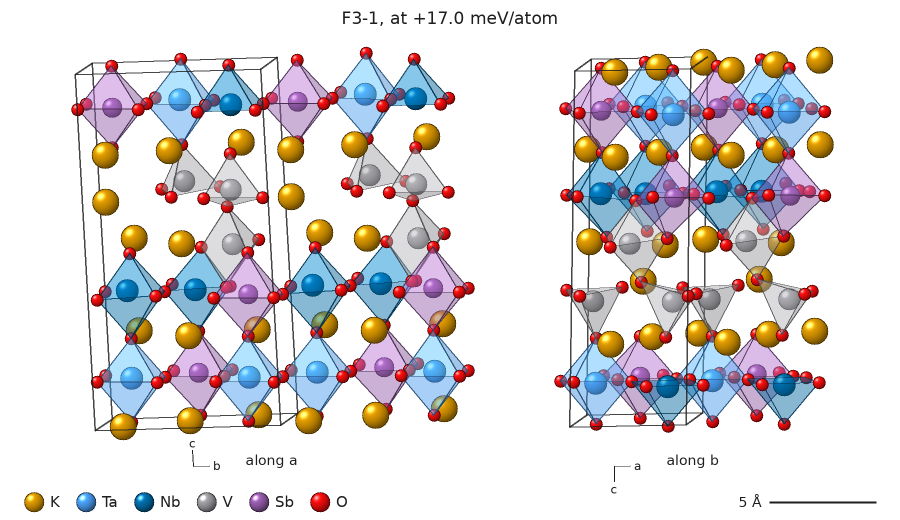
F3-1, at +17.0 meV/atom, seen along a (left) and along b (right), with its conventional cell outlined. Polyhedra are drawn round Ta, Nb, V and Sb, and the bonds of K are left out.

The special quasirandom structure of F3, relaxed:
P1; a 5.689, b 8.952, c 16.347, α 91.2, β 90.2, γ 108.3
K 0.002 0.154 0.014
K 0.311 0.818 0.771
K 0.492 0.102 0.617
K 0.003 0.148 0.492
K 0.006 0.167 0.246
K 0.662 0.478 0.014
K 0.986 0.144 0.765
K 0.697 0.478 0.495
K 0.664 0.486 0.247
K 0.331 0.822 0.011
K 0.657 0.462 0.775
K 0.336 0.831 0.252
Ta 0.498 0.147 0.887
Ta 0.165 0.480 0.896
Ta 0.155 0.495 0.363
Nb 0.867 0.822 0.134
Nb 0.827 0.813 0.895
Nb 0.801 0.783 0.648
V 0.541 0.147 0.128
V 0.421 0.745 0.498
V 0.208 0.504 0.130
Sb 0.835 0.834 0.369
Sb 0.167 0.489 0.650
Sb 0.494 0.158 0.365
O 0.143 0.492 0.012
O 0.815 0.312 0.894
O 0.312 0.314 0.895
O 0.474 0.142 0.776
O 0.944 0.299 0.622
O 0.506 0.525 0.637
O 0.209 0.546 0.494
O 0.150 0.000 0.356
O 0.679 0.004 0.359
O 0.797 0.810 0.248
O 0.152 0.983 0.134
O 0.657 0.993 0.131
O 0.810 0.815 0.010
O 0.473 0.645 0.892
O 0.972 0.647 0.887
O 0.153 0.480 0.768
O 0.493 0.803 0.609
O 0.006 0.644 0.640
O 0.773 0.821 0.489
O 0.843 0.336 0.365
O 0.334 0.348 0.363
O 0.485 0.166 0.246
O 0.794 0.306 0.130
O 0.300 0.346 0.129
O 0.470 0.146 0.022
O 0.134 0.976 0.890
O 0.641 0.977 0.893
O 0.774 0.794 0.762
O 0.015 0.971 0.636
O 0.274 0.864 0.481
O 0.498 0.185 0.478
O 0.479 0.685 0.380
O 0.971 0.659 0.365
O 0.166 0.510 0.244
O 0.475 0.653 0.126
O 0.985 0.653 0.128
K has 5 to 12 O at 2.41–3.17 Å (uncounted ones from 3.02); Ta has 6 O at 1.81–2.22 Å; Nb has 4 or 6 O at 1.76–2.27 Å, not counting any longer bonds; V has 4 or 5 O at 1.57–2.10 Å, not counting any longer bonds; Sb has 4 or 6 O at 1.83–2.16 Å.
Volume 13.17 Å³/atom. Energy +79.6 meV/atom.

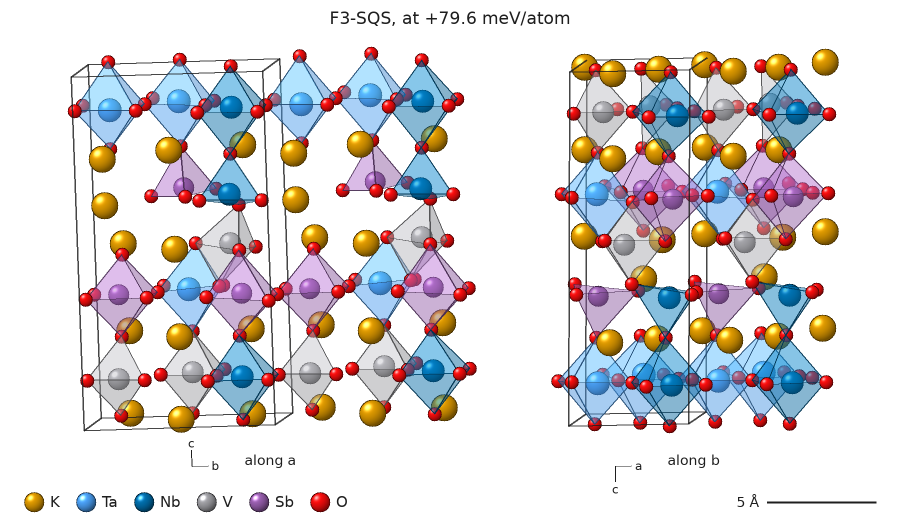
F3-SQS, at +79.6 meV/atom, seen along a (left) and along b (right), with its conventional cell outlined. Polyhedra are drawn round Ta, Nb, V and Sb, and the bonds of K are left out.

## Competing phases

450 phases of these elements were relaxed in the same potential. They are known or predicted structures, some with an element swapped. The lowest mixture of them with the composition K4TaNbVSbO12, by shares of the atoms, with formation energies in eV per atom:
0.2500 of KVO3 (Pbcm), -2.4112
0.2500 of KNbO3 (R3m), -2.7336
0.2500 of KSbO3 (Pn-3), -1.8353
0.2500 of KTaO3 (R3m), -2.9069
The mixture's formation energy is -2.4718 and that of the lowest state of K4TaNbVSbO12 is -2.4410 eV per atom, so the crystal lies 30.7 meV/atom above the mixture at 0 K, without zero-point energy. At 0 K in this potential, K4TaNbVSbO12 is unstable against decomposition into KVO3, KNbO3, KSbO3 and KTaO3. A competing phase that the list lacks would raise that height.

Other phases, with the space group that each started in, its formation energy in eV per atom and its height in meV per atom above that mixture's plane, which isn't unique, as the mixture has fewer phases than elements:
K5V3O10 (P41212) -2.388, 0
VSbO4 (I41md) -2.068, 0
K2TaNbO6 (P4/mmm) -2.819, +1
K4Ta3NbO12 (R-3m) -2.862, +2
K2TaNbO6 (Fm-3m) -2.817, +3
K2V3O8 (P4bm) -2.439, +4
KSbO3 (R-3) -1.830, +6
K2VSbO6 (Pnma) -2.116, +8
KVO3 (Pnma) -2.403, +8
KVO3 (C2/c) -2.402, +9
K3V3O8 (P-3m1) -2.430, +9
K4V2O7 (C2/m) -2.367, +11
V9Sb7O32 (P-1) -2.114, +14
KV2O5 (Pmmn) -2.445, +17
VSbO4 (Cmmm) -2.048, +20
KSbO3 (Fd-3m) -1.815, +21
K2Ta4O11 (R-3c) -2.993, +27
SbO2 (C2/c) -1.560, +28
KV3O7 (C2/m) -2.456, +30
SbO2 (Pna21) -1.555, +33
V2SbO6 (P42/mnm) -2.194, +34
SbO2 (Pnna) -1.551, +37
K4Nb6O17 (Pnma) -2.748, +37
VSb2O5 (Pnma) -1.854, +40
VSb2O5 (C2/c) -1.854, +41
K3Sb5O14 (Pba2) -1.735, +42
K2Sb4O11 (C2/m) -1.714, +45
TaSb3O8 (Pc) -1.988, +46
TaSb3O8 (P1) -1.987, +48
NbSb3O8 (P1) -1.914, +49
K3V5O14 (P31m) -2.381, +49
NbSb3O8 (Pc) -1.913, +50
Sb2O3 (Fd-3m) -1.452, +50
NbSbO4 (Pna21) -2.282, +55
KSb5O8 (P-1) -1.529, +56
Sb2O3 (Pccn) -1.446, +56
NbSbO4 (Pnna) -2.280, +56
K2V2O5 (C2/m) -2.397, +58
K3Nb7O19 (P-1) -2.771, +58
KSb3O5 (P21/c) -1.571, +59
TaSbO4 (Pna21) -2.421, +60
KV2SbO8 (Pnma) -2.146, +61
TaSbO4 (Pnna) -2.420, +61
KTaO3 (C2/m) -2.845, +62
K9Ta10O30 (P-1) -2.854, +63
KNb3O8 (Cmcm) -2.786, +64
KV2SbO8 (C2/m) -2.142, +65
KNb3O8 (Pmmn) -2.783, +67
K3VO4 (Pnma) -2.290, +68
KV4O8 (I4/m) -2.468, +68
K3V14O28 (I4/m) -2.465, +72
KV2O5 (Cmcm) -2.390, +72
KTaV2O8 (Pnma) -2.580, +73
KSb5O13 (P21/m) -1.624, +75
Sb2O3 (P21/c) -1.424, +78
KNbV2O8 (Pnma) -2.501, +80
KV4O10 (Cmcm) -2.387, +80
KTaV2O8 (P-3m1) -2.573, +81
KV3O8 (P21/m) -2.366, +81
KV6O11 (P63/mmc) -2.487, +82
KNb5O13 (Pbcm) -2.797, +83
K2V5O13 (I4mm) -2.370, +83
K3VO4 (P213) -2.274, +84
VSbO4 (Pnna) -1.983, +85
Sb2O3 (P212121) -1.416, +86
KTa5O13 (Pbcm) -3.021, +87
Sb4O7 (P-1) -1.462, +87
K3Nb5O14 (P31m) -2.709, +87
KNbV2O8 (C2/m) -2.493, +88
TaVO4 (I41md) -2.871, +90
V5O9 (P-1) -2.493, +92
V4O7 (P-1) -2.504, +92
NbVO4 (I41md) -2.724, +93
K3Nb8O21 (P63/mcm) -2.761, +93
K6Nb11O30 (Amm2) -2.722, +94
V3O5 (P21/c) -2.520, +94
V3O5 (C2/c) -2.520, +94
V3O5 (C2/c) -2.519, +95
KV3O8 (Cmcm) -2.351, +95
V6O11 (P-1) -2.483, +96
NbVO4 (C2/m) -2.719, +97
V6O11 (P-1) -2.481, +98
V8O15 (P-1) -2.472, +98
V7O13 (P-1) -2.475, +99
V9O17 (P-1) -2.468, +100
K2V8O21 (C2/m) -2.351, +101
V9O17 (P-1) -2.467, +102
KSbO2 (C2/c) -1.688, +102
K2Sb4O7 (C2/c) -1.576, +103
TaVO4 (Pbcn) -2.857, +104
NbVO4 (Pbcn) -2.710, +106
VO2 (P21/c) -2.441, +107
TaV2O6 (P42/mnm) -2.714, +109
KTa3O8 (Cmcm) -2.957, +109
KV2O4 (Pmmn) -2.416, +110
TaSbO4 (P-1) -2.371, +110
KTa3O8 (C2/c) -2.954, +113
K3Ta8O21 (P63/mcm) -2.956, +114
K3VO4 (Pmn21) -2.244, +114
VO2 (P42/mnm) -2.433, +115
K2Sb2O5 (P1) -1.698, +117
Nb2O5 (C2/c) -2.814, +119
NbVO4 (Cmm2) -2.695, +121
K6Ta11O30 (Amm2) -2.896, +122
V6O13 (P21/c) -2.397, +123
NbV3O8 (Cm) -2.558, +124
V6O13 (P21/c) -2.395, +125
V6O13 (C2/m) -2.395, +125
TaVO4 (Cmmm) -2.835, +126
KSbO2 (Pbcm) -1.661, +129
TaNbO5 (P-1) -2.927, +130
V2O3 (C2/c) -2.523, +131
Nb2O5 (C2/m) -2.799, +134
KNb3O8 (P21/m) -2.716, +134
Ta9VO25 (I-4) -2.975, +135
K2VO3 (Cmcm) -2.272, +136
Ta2O5 (C2/c) -3.044, +136
Nb2O5 (C2/m) -2.796, +136
V6O13 (Fmmm) -2.383, +137
V2O3 (Ia-3) -2.516, +138
KV2O4 (P-1) -2.387, +139
Nb2O5 (P2) -2.794, +139
V4O9 (Pnma) -2.368, +139
Ta9NbO25 (I-4) -3.008, +147
V3O7 (C2/c) -2.345, +149
TaSbO5 (C2/c) -2.265, +150
K3VO4 (I-42m) -2.208, +150
NbSbO5 (C2/c) -2.141, +150
Sb6O13 (P21/m) -1.456, +154
Sb6O13 (Imm2) -1.456, +154
V6O11 (Cmcm) -2.424, +155
Ta2O5 (C2) -3.023, +158
V2Sb4O11 (P1) -1.744, +158
Ta2O5 (Pmmn) -3.022, +158
K4Nb3O10 (I4/mmm) -2.512, +159
NbVO5 (P4/nmm) -2.543, +159
V3O7 (I4/mmm) -2.333, +162
TaVO5 (P21/c) -2.662, +164
K4Ta3O10 (I4/mmm) -2.660, +165
TaVO5 (Pnma) -2.661, +165
Ta2O5 (P2/m) -3.015, +165
V3O7 (Pmmn) -2.328, +167
Ta3NbV4O20 (Pm) -2.628, +168
Nb12O29 (Cmcm) -2.787, +168
Nb12O29 (C2/m) -2.787, +168
KNb14O36 (Cm) -2.735, +169
KV4O8 (C2/m) -2.366, +170
NbVO5 (P21/c) -2.531, +171
KV3O8 (C2/m) -2.275, +172
TaNb3V4O20 (Pm) -2.561, +172
NbVO5 (Pnma) -2.528, +175
KV2O4 (Pnma) -2.349, +176
Sb2O5 (C2/c) -1.471, +178
V7Sb3O24 (R3) -2.051, +180
K4Nb2O7 (C2/m) -2.443, +184
KV10O15 (Cmce) -2.459, +185
V2O5 (Pmmn) -2.285, +187
V5O8 (C2/m) -2.442, +187
Nb2VO6 (P42/mnm) -2.714, +192
K3NbO4 (P-1) -2.366, +194
V2O5 (P21/m) -2.278, +194
VSbO5 (C2/c) -1.866, +195
Ta12NbO33 (C2) -2.953, +196
Ta2VO6 (P42/mnm) -2.897, +201
KNb2O5 (Pc) -2.656, +209
K3NbO4 (Pmn21) -2.346, +214
K3SbO4 (P-1) -1.783, +214
V2O3 (C2/m) -2.439, +215
K4Sb2O5 (Pnma) -1.705, +216
K3TaO4 (P-1) -2.448, +220
VSb4O12 (P1) -1.585, +223
NbV2O7 (Pa-3) -2.433, +223
K3Ta2O7 (I4/mmm) -2.567, +223
V5O12 (P1) -2.262, +224
Nb3O7 (I4/mmm) -2.752, +226
Ta12O29 (C2/m) -2.981, +228
V2O5 (Pnma) -2.242, +231
K4Sb2O5 (P-1) -1.684, +236
K4Ta2O7 (C2/m) -2.522, +237
K4Sb2O5 (Cm) -1.680, +240
V5O12 (P21/c) -2.242, +244
K3TaO4 (Pmn21) -2.421, +247
V5O12 (C2) -2.238, +248
Nb5O12 (P1) -2.710, +249
K3SbO4 (P2/c) -1.743, +255
V5O12 (C2) -2.208, +277
KV13O18 (R3) -2.397, +279
KVO2 (P63/mmc) -2.217, +292
KVO2 (R-3m) -2.217, +292
Ta5O12 (P1) -2.913, +301
K3SbO3 (P213) -1.694, +301
K3SbO3 (I-43m) -1.677, +318
Ta3O7 (I4/mmm) -2.913, +325
V3O4 (Fd-3m) -2.373, +326
V3O4 (Pbcm) -2.364, +335
Nb6O13 (C2/m) -2.688, +340
NbO2 (I41/a) -2.730, +355
Ta3O8 (Pmma) -2.772, +355
NbO2 (P21/c) -2.730, +355
NbO2 (I41/a) -2.728, +357
VSbO2 (R-3m) -1.706, +387
K2Ta15O32 (R-3) -2.881, +397
NbO2 (P21/c) -2.688, +397
K5SbO5 (C2/c) -1.661, +411
Sb3O8 (P2/c) -1.245, +421
K5NbO5 (C2/c) -2.057, +423
K5TaO5 (C2/c) -2.126, +433
VO3 (C2/m) -1.978, +438
KNb2O4 (Pbcm) -2.536, +450
K2Nb3O6 (P-31c) -2.490, +469
K5SbO5 (C2) -1.601, +471
Ta6O13 (C2/m) -2.814, +489
Ta2NbO6 (P42/mnm) -2.773, +505
Nb7O13 (P1) -2.618, +521
TaNbO4 (I-4m2) -2.708, +522
Nb7O13 (P-1) -2.609, +530
KNb8O14 (Pbam) -2.611, +537
TaO2 (I41/a) -2.818, +556
TaO2 (P21/c) -2.817, +557
Nb6O11 (P-1) -2.591, +557
K4Sb2O3 (P63mc) -1.341, +557
TaO2 (I41/a) -2.815, +559
TaO2 (Pbca) -2.812, +562
Nb5O9 (P1) -2.587, +574
Nb5O9 (P-1) -2.568, +593
KNbO2 (P63/mmc) -2.313, +599
Nb4O7 (P-1) -2.560, +622
K7SbO6 (P-1) -1.472, +642
K7SbO6 (R3) -1.449, +665
KNb5O8 (P4/m) -2.520, +668
VO (Pm-3m) -2.126, +687
Sb (R-3m) 0.000, +728
KTa8O14 (Pbam) -2.714, +735
KNb4O6 (P4/mmm) -2.448, +769
Sb (Pmma) 0.044, +771
Sb (Pm-3m) 0.044, +771
Nb2O3 (R-3) -2.508, +791
Nb2O3 (C2/c) -2.489, +810
K3NbO8 (I-42m) -1.547, +832
KSb2 (C2/m) -0.338, +945
KSb2 (C2/m) -0.323, +960
KO (Cmce) -1.216, +990
KO (Immm) -1.215, +991
KSb2 (Fd-3m) -0.287, +997
KO (P-62m) -1.196, +1010
K2Sb3 (Fmmm) -0.367, +1027
K2Sb3 (Fddd) -0.366, +1028
KTa4O6 (P4/mmm) -2.502, +1029
KSb (P21/c) -0.498, +1063
KSb (P212121) -0.491, +1070
Nb4O5 (P42/nmc) -2.362, +1079
K3Sb4 (Immm) -0.361, +1081
Nb4O5 (Cmmm) -2.356, +1085
K2O (Fm-3m) -1.182, +1087
K2O (Pbca) -1.182, +1088
K2O (Immm) -1.182, +1088
K4Sb5 (C2/c) -0.377, +1092
K5Sb4 (C2/m) -0.498, +1156
K5Sb4 (Cm) -0.498, +1156
K2O3 (I-43d) -0.999, +1170
K4Sb3 (Cmcm) -0.486, +1194
K5Sb4 (P-1) -0.439, +1215
KO2 (Immm) -0.905, +1238
KO2 (C2/m) -0.903, +1241
KO2 (I4/mmm) -0.903, +1241
KO2 (P21/c) -0.894, +1249
K3Sb2 (Immm) -0.459, +1269
VSb4 (C2/c) 0.022, +1325
K6NbSb3O (P213) -0.825, +1337
K2Sb (Pnma) -0.484, +1354
K2Sb (P-62c) -0.454, +1384
NbO (Pm-3m) -2.203, +1416
Ta4O5 (P42/nmc) -2.409, +1417
K8SbO2 (Immm) -0.733, +1442
K3O (P-1) -0.850, +1451
K3O (P63/mcm) -0.826, +1474
K27Sb10 (C2/m) -0.461, +1483
KO3 (I4/mcm) -0.628, +1484
K3Sb (P63cm) -0.486, +1492
K3Sb (P63/mmc) -0.486, +1492
KO3 (Imm2) -0.612, +1500
VSb2 (C2/m) -0.182, +1506
K3Sb (Fm-3m) -0.472, +1506
VSb2 (I4/mcm) -0.157, +1530
KV3Sb5 (P6/mmm) -0.286, +1587
KO4 (Immm) -0.486, +1608
K7NbSb4 (Pmn21) -0.465, +1609
VSb2 (Pnnm) -0.045, +1643
K2O9 (P21/c) -0.426, +1660
NbVSb4 (Cm) -0.274, +1682
K7TaSb4 (Pmn21) -0.457, +1690
K9O2 (P21/m) -0.622, +1704
V3Sb4 (C2/m) -0.180, +1782
KO8 (P1) -0.233, +1827
KO8 (Cm) -0.214, +1846
NbSb2 (C2/m) -0.379, +1846
K6O (P63/m) -0.488, +1852
KO8 (C2) -0.200, +1860
TaO (Pm-3m) -2.155, +1896
K13O2 (P-1) -0.443, +1901
NbSb2 (I4/mcm) -0.299, +1926
K7O (P-6m2) -0.414, +1933
VSb (Pnma) -0.182, +1986
O2 (C2/m) 0.000, +2018
O2 (C2/m) 0.000, +2019
O2 (P41212) 0.003, +2021
TaNbSb4 (Cm) -0.324, +2045
VSb (P63/mmc) -0.102, +2066
V5Sb4 (I4/m) -0.212, +2115
V3Sb2 (R-3m) -0.225, +2231
V4Sb3 (C2/m) -0.137, +2236
TaSb2 (C2/m) -0.270, +2244
V4Sb3 (Cmcm) -0.099, +2274
V5Sb3 (Pnma) -0.141, +2387
K (Fm-3m) 0.000, +2394
K (R-3m) 0.001, +2396
K (P63/mmc) 0.001, +2396
K (Im-3m) 0.003, +2397
V2Sb (I4/mmm) -0.193, +2455
V3Sb (Pm-3n) -0.301, +2587
NbSb (Cmcm) -0.336, +2638
Nb5Sb4 (I4/m) -0.388, +2835
V8O (P42/mnm) -0.535, +2895
Ta5Sb4 (I4/m) -0.265, +3439
V (Im-3m) 0.000, +3607
Nb3Sb (Pm-3n) -0.373, +3723
V (Fm-3m) 0.234, +3842
TaNb5Sb2 (P-4m2) -0.343, +3861
V (P63/mmc) 0.262, +3870
NbV5 (P-3m1) 0.031, +3907
TaNb2Sb (Ama2) -0.313, +4000
TaV5 (P63/mmc) 0.017, +4037
NbV2 (P63/mmc) -0.045, +4099
NbV2 (Fd-3m) -0.043, +4102
Ta3Nb3Sb2 (R32) -0.283, +4138
Nb6O (C2/m) -0.623, +4139
TaNb12Sb3 (Pmmm) -0.287, +4144
TaNb3V8 (P3m1) -0.060, +4157
TaNbV4 (F-43m) -0.070, +4219
Ta3NbV8 (P3m1) -0.088, +4273
Ta2NbSb (Ama2) -0.253, +4276
Nb5Sb (Cmmm) -0.165, +4306
TaV2 (P63/mmc) -0.103, +4330
TaV2 (Fd-3m) -0.098, +4335
Ta4V9 (R-3m) -0.033, +4337
Ta5NbSb2 (P-4m2) -0.223, +4415
Ta3Sb (Pm-3n) -0.193, +4553
TaNb6Sb (Pm-3) -0.201, +4565
Ta6V7 (R-3m) -0.065, +4686
Nb2V (I4/mmm) 0.044, +4726
TaV (P63/mmc) -0.052, +4795
Nb5V2 (I4/mmm) 0.038, +4796
Nb3V (Cmcm) 0.041, +4857
Ta6O (C2/m) -0.616, +4889
Ta7V6 (R-3m) -0.038, +4903
Nb13V3 (Amm2) 0.034, +4951
Nb5V (C2/m) 0.030, +4980
Nb7V (I4/mmm) 0.024, +5042
Nb8V (I4/mmm) 0.020, +5060
Ta5Sb (Cmmm) -0.082, +5111
TaNb14V (P4/mmm) 0.014, +5186
Nb (Im-3m) 0.000, +5219
Nb (R-3m) 0.000, +5219
TaNb15 (Cmmm) 0.000, +5273
Ta7Sb (F4132) -0.126, +5290
TaNb11 (Immm) 0.000, +5291
TaNb10 (C2/m) -0.001, +5297
TaNb9 (P4/mmm) 0.000, +5305
TaNb8 (I4/mmm) 0.000, +5315
TaNb7 (I4/mmm) 0.000, +5327
TaNb6 (I4/mmm) -0.001, +5342
TaNb5 (Cmmm) -0.001, +5363
Ta2Nb9 (C2/m) -0.001, +5376
Ta3Nb13 (Amm2) 0.000, +5381
Nb (P-1) 0.166, +5386
TaNb4 (I4/m) -0.002, +5390
Ta2Nb7 (C2/m) -0.001, +5411
TaNb3 (Fm-3m) 0.002, +5438
Ta3Nb8 (C2/m) -0.001, +5454
Ta8Nb21 (I4/m) -0.001, +5457
Ta2Nb5 (C2/m) -0.003, +5464
Ta2Nb5 (I4/mmm) -0.001, +5465
Ta3Nb7 (C2/m) 0.000, +5479
TaNb2 (I4/mmm) -0.001, +5506
TaNb2 (Cmmm) -0.001, +5507
Nb (Fm-3m) 0.314, +5533
Ta4Nb7 (P-1) -0.001, +5533
Ta3Nb5 (P4/mmm) 0.000, +5544
Ta2Nb3 (C2/m) -0.004, +5562
Ta5Nb7 (Cmmm) -0.002, +5578
Ta3Nb4 (I4/mmm) 0.000, +5591
Ta7Nb9 (Pm-3m) 0.001, +5599
Ta4Nb5 (I4/mmm) 0.000, +5604
Ta4Nb5 (P-3m1) 0.000, +5604
TaNb (Cmmm) 0.001, +5654
TaNb (Pm-3m) 0.001, +5654
Ta15Sb (Fm-3) -0.059, +5692
Ta6Nb5 (C2/m) 0.000, +5692
Ta5V (Cmmm) 0.026, +5699
Ta5Nb4 (Fmmm) -0.001, +5700
Ta4Nb3 (R-3m) 0.000, +5714
Ta7Nb5 (Cmmm) -0.002, +5723

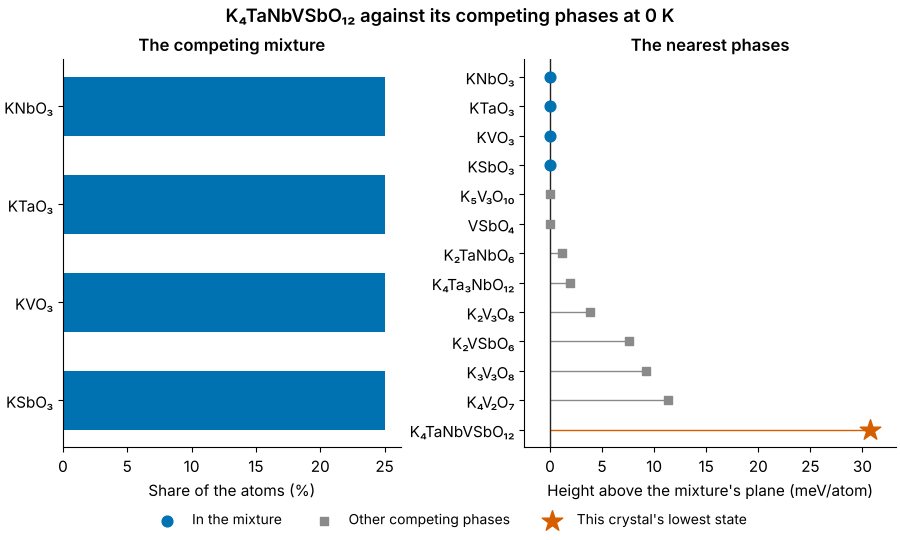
At 0 K the lowest state of K4TaNbVSbO12 lies 30.7 meV/atom above the lowest mixture of the competing phases that were tried, which by shares of the atoms is 25% KNbO3, 25% KTaO3, 25% KVO3 and 25% KSbO3. On the right, the lowest form of each nearby phase is set against a plane through the mixture's energies. With fewer phases than elements that plane isn't unique, so the other phases' heights depend on its choice.

## The polymorphs against temperature

A polymorph is one ordered structure, or one framework with all its orderings, and states of nearly the same structure count as one. Its free energy is its static energy, with the free energy of its own orderings if it has any, plus harmonic vibrations, which for a framework are interpolated between those of up to three orderings. The symmetry copies of a framework's lowest ordering don't count as entropy in it, though some may remain where its symmetry wasn't found. Polymorphs don't mix: at each temperature the crystal takes the one of lowest free energy. The harmonic estimate flatters floppy frameworks, above all when hot, and knows nothing of melting. Orderings are worked out for only a few frameworks at most, so any other polymorph has no entropy of mixing, and its free energy is an upper bound.

The polymorphs in order of free energy at 300 K, with the space group (at a tolerance of its own, so it can differ from the other tables') and the volume in Å³/atom of the lowest state, and the energy in meV per atom above the products: static, and then the free energy at 100, 300, 600 and 900 K:
S14, Pm, 12.32: +30.8; +32.8, +36.8, +42.6, +48.0 (orderings of one framework, which takes in F1)
F2, P1, 13.22: +43.4; +44.5, +46.0, +47.4, +48.5 (orderings of one framework)
F3, P1, 13.22: +47.7; +48.7, +50.1, +51.2, +51.4 (orderings of one framework)
S723, P1, 13.35: +44.7; +46.6, +51.1, +58.1, +65.0 (vibrations borrowed from the most alike state)
S1607, Cm, 12.89: +59.8; +61.6, +66.2, +73.2, +80.1 (vibrations borrowed from the most alike state)
S1735, P1, 14.50: +67.7; +69.8, +73.8, +80.1, +86.4 (vibrations borrowed from the most alike state)

Would K4TaNbVSbO12 split into other compounds? At each temperature in K, its lowest polymorph, that polymorph's free energy in meV per atom above the products', so that it splits where this is positive, and the reaction:
0 (static): S1, +30.7; K4TaNbVSbO12 → KVO3 + KNbO3 + KSbO3 + KTaO3
100: S14, +32.8; K4TaNbVSbO12 → KNbO3 + KVO3 + KTaO3 + KSbO3
200: S14, +34.9; K4TaNbVSbO12 → KNbO3 + KVO3 + KTaO3 + KSbO3
300: S14, +36.8; K4TaNbVSbO12 → KNbO3 + KVO3 + KTaO3 + KSbO3
450: S14, +39.7; K4TaNbVSbO12 → KNbO3 + KVO3 + KTaO3 + KSbO3
600: S14, +42.6; K4TaNbVSbO12 → KNbO3 + KVO3 + KTaO3 + KSbO3
750: S14, +45.3; K4TaNbVSbO12 → KNbO3 + KVO3 + KTaO3 + KSbO3
900: S14, +48.0; K4TaNbVSbO12 → KNbO3 + KVO3 + KTaO3 + KSbO3

In this potential, at 100, 200, 300, 450, 600, 750 and 900 K K4TaNbVSbO12 is unstable, and would split into KNbO3, KSbO3, KTaO3 and KVO3. The products are the lowest mixture of the competing phases at each temperature, as ordered harmonic solids or ideal gases at 1 bar. There are no liquids, so a temperature at which a gas appears is rough. They form no solid solutions, which flatters a hot crystal. Nothing here says how fast it would split.

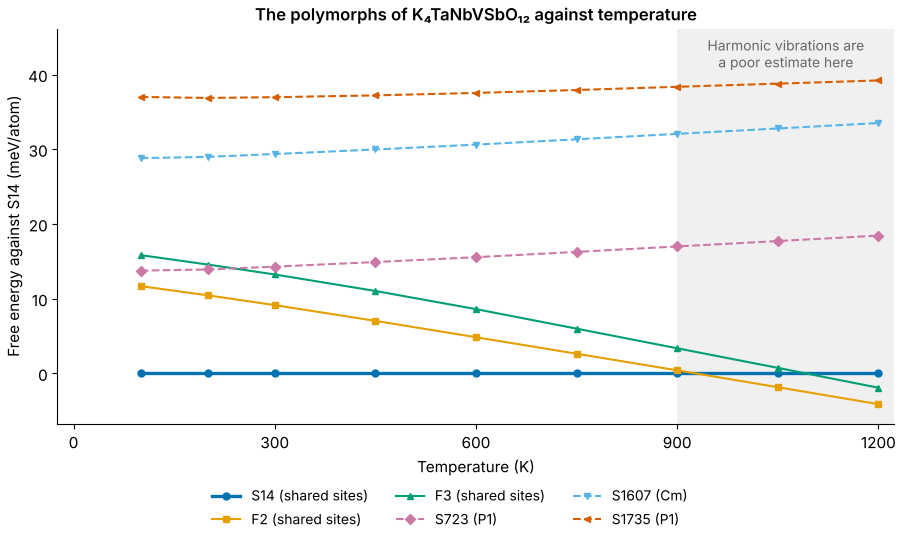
The free energies of the 6 polymorphs that come nearest to the lowest at some temperature up to 900 K, each with harmonic vibrations and any orderings of its own. The lowest is S14 from 100 to 900 K. The next is F2 at 300 K, 9.1 meV/atom higher, and F2 at 900 K, 0.4 meV/atom higher. Dashed lines are rough: S723, S1607 and S1735 have a like state's vibrations.

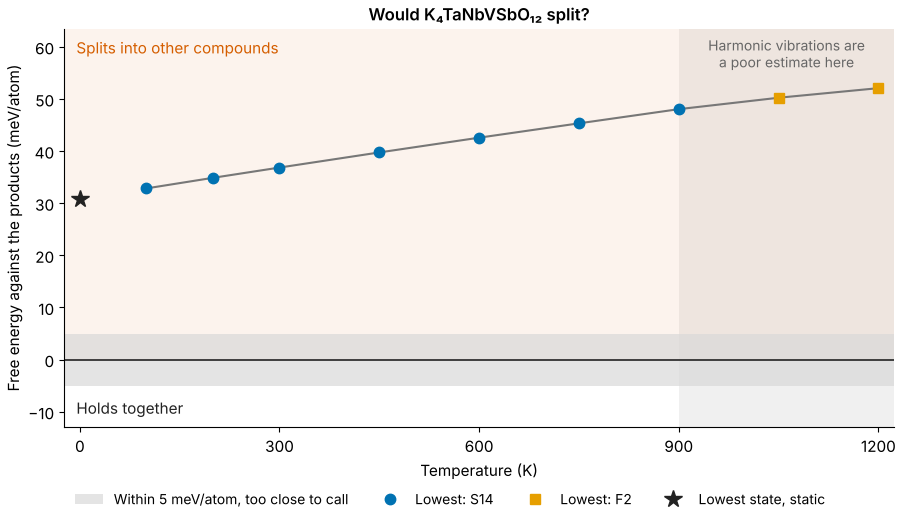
The free energy of the lowest polymorph against the lowest products at each temperature, in the learned potential with harmonic vibrations on both sides. It lies at +36.8 meV/atom at 300 K and +48.0 at 900 K. The products are KNbO3, KSbO3, KTaO3 and KVO3 at 300 K, and the same at 900 K. By 1200 K they are K4Nb6O17, K5V3O10, KSbO3, KTaO3 and KVO3. They form no solid solutions, and nothing is allowed to melt.
